# The search for the structures of Mg5Zn4O2F14

The nominal charges in Mg5Zn4O2F14 are Mg +2, Zn +2, O -2 and F -1. A search relaxed 32054 starts, in cells of up to 50 atoms, and found 3943 distinct states, numbered from the lowest. These energies come from a learned interatomic potential, not from DFT, and are for static structures at zero pressure. They are in meV per atom above the lowest state. A structure is given by its space group, its conventional cell in Å and degrees, and one atom of each site, with its Wyckoff position and fractional coordinates. Wave vectors and meshes refer to the primitive cell that was calculated, which isn't always the one printed. An atom's neighbours are those within 1.2 times the distance of its nearest, with each distance scaled by the two atoms' covalent radii, and any within the sum of those radii.

## The course of the search

Of the states, 42 lie within 5 meV/atom of the lowest, 210 within 10, 468 within 25, 1235 within 50 and 2704 within 100. After the first search, 3 more lineages each began from starts of their own, and then all were merged. Before the merger the first search ended at 0.0 meV/atom, and the others at +45.6, 0.0 and +42.8. No start reached the lowest state directly: it came from changing or reordering another. Within 50 meV/atom of it, starts reached 1235 states, 814 of them only once and 117 twice. By the Chao1 estimate about 2804 more in that range were missed.

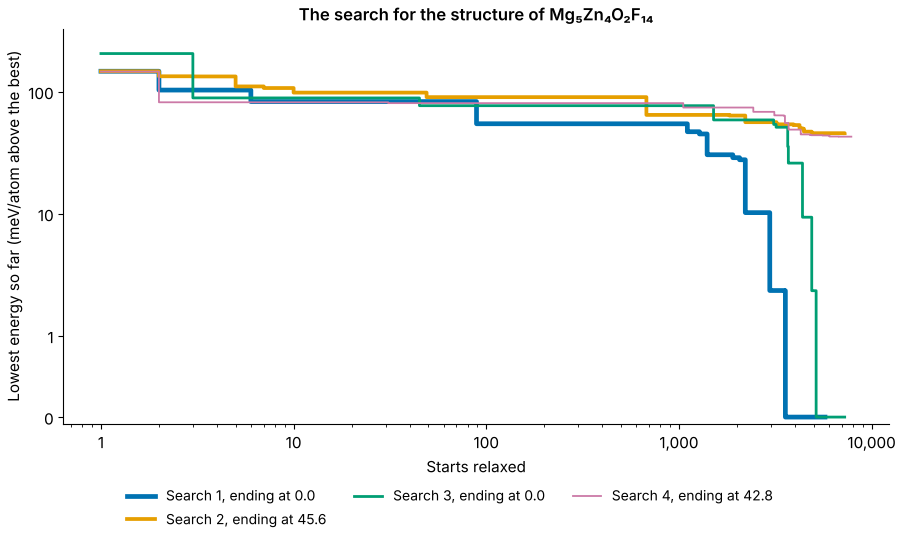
The lowest energy against the number of starts in 4 independent searches, which ended at 0.0, 45.6, 0.0 and 42.8 meV/atom above the lowest state. They were then merged, and 3,960 more starts, not shown, found nothing lower. The energy axis is linear up to 1 meV/atom and logarithmic above.

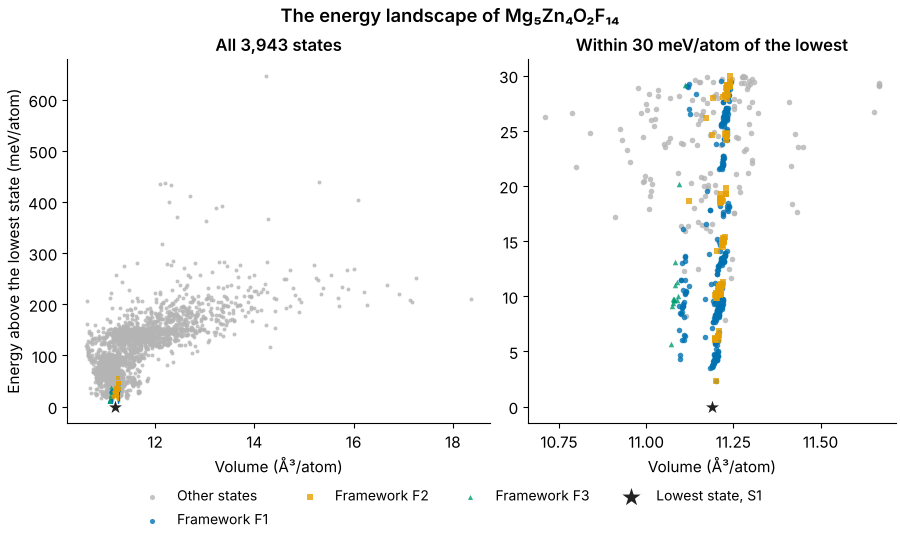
The energy and volume of the 3,943 states that the search relaxed fully, of which 625 lie within 30 meV/atom of the lowest. The lowest, S1, has space group Cm and 11.19 Å³/atom. Only the lower starts were followed to the end, so high states are under-counted. A framework's colour marks any state that loosely matches its geometry, in a cell of any size.

## The low-lying structures

S1, with 25 atoms in the cell that was calculated:
Cm; a 38.650, b 3.097, c 4.674, α 90.0, β 90.1, γ 90.0
Mg 2a 0.047 0.500 0.239
Mg 2a 0.430 0.000 0.239
Mg 2a 0.105 0.000 0.743
Mg 2a 0.488 0.500 0.739
Mg 2a 0.372 0.500 0.733
Zn 2a 0.165 0.500 0.237
Zn 2a 0.251 0.500 0.177
Zn 2a 0.302 0.000 0.741
Zn 2a 0.217 0.000 0.675
O 2a 0.257 0.000 0.938
O 2a 0.211 0.500 0.437
F 2a 0.286 0.500 0.479
F 2a 0.183 0.000 0.984
F 2a 0.126 0.500 0.946
F 2a 0.011 0.500 0.936
F 2a 0.466 0.000 0.541
F 2a 0.393 0.000 0.943
F 2a 0.143 0.000 0.454
F 2a 0.069 0.000 0.041
F 2a 0.452 0.500 0.040
F 2a 0.326 0.500 0.942
F 2a 0.349 0.000 0.543
F 2a 0.083 0.500 0.539
F 2a 0.024 0.000 0.437
F 2a 0.408 0.500 0.439
Mg has 6 F at 1.96–2.02 Å; Zn has 4 or 6 O/F at 1.92–2.07 Å.
Volume 11.19 Å³/atom. Energy 0.0 meV/atom.
By those neighbours, the Mg polyhedra share corners and edges with one another and form sheets; the Zn polyhedra share corners and edges with one another and form sheets. All the bonds between cations and anions together form a three-dimensional network.

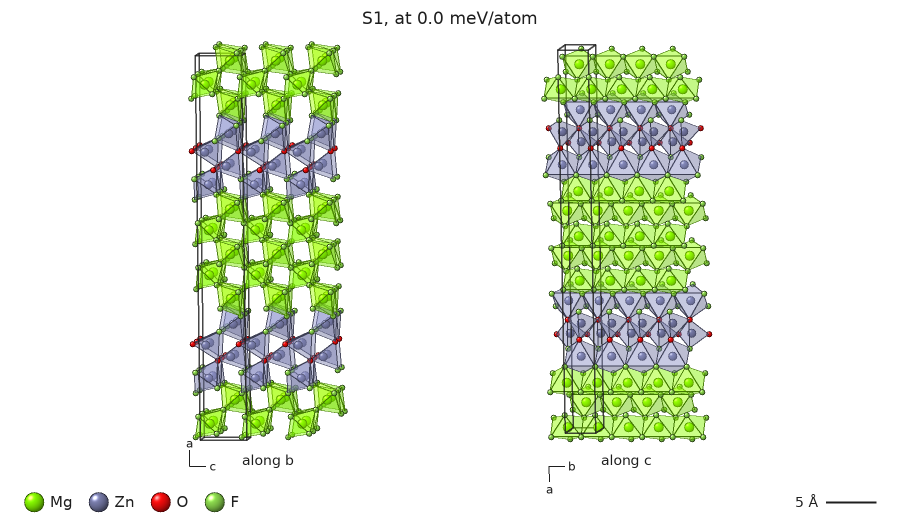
S1, at 0.0 meV/atom, seen along b (left) and along c (right), with its conventional cell outlined. Polyhedra are drawn round Mg and Zn.

S2, with 25 atoms in the cell that was calculated:
Cm; a 38.647, b 3.099, c 4.677, α 90.0, β 90.4, γ 90.0
Mg 2a 0.320 0.500 0.632
Mg 2a 0.135 0.000 0.652
Mg 2a 0.204 0.500 0.622
Mg 2a 0.261 0.000 0.128
Mg 2a 0.378 0.000 0.133
Zn 2a 0.438 0.500 0.644
Zn 2a 0.023 0.000 0.713
Zn 2a 0.491 0.000 0.210
Zn 2a 0.076 0.500 0.153
O 2a 0.030 0.500 0.950
O 2a 0.484 0.500 0.446
F 2a 0.284 0.500 0.932
F 2a 0.225 0.000 0.828
F 2a 0.356 0.500 0.335
F 2a 0.416 0.000 0.425
F 2a 0.115 0.500 0.437
F 2a 0.239 0.500 0.325
F 2a 0.342 0.000 0.832
F 2a 0.456 0.000 0.898
F 2a 0.058 0.000 0.405
F 2a 0.159 0.500 0.839
F 2a 0.180 0.000 0.440
F 2a 0.297 0.000 0.433
F 2a 0.399 0.500 0.932
F 2a 0.097 0.000 0.934
Mg has 6 F at 1.96–2.01 Å; Zn has 4 or 6 O/F at 1.92–2.07 Å.
Volume 11.20 Å³/atom. Energy +2.3 meV/atom.
By those neighbours, the Mg polyhedra share corners and edges with one another and form sheets; the Zn polyhedra share corners and edges with one another and form sheets. All the bonds between cations and anions together form a three-dimensional network.

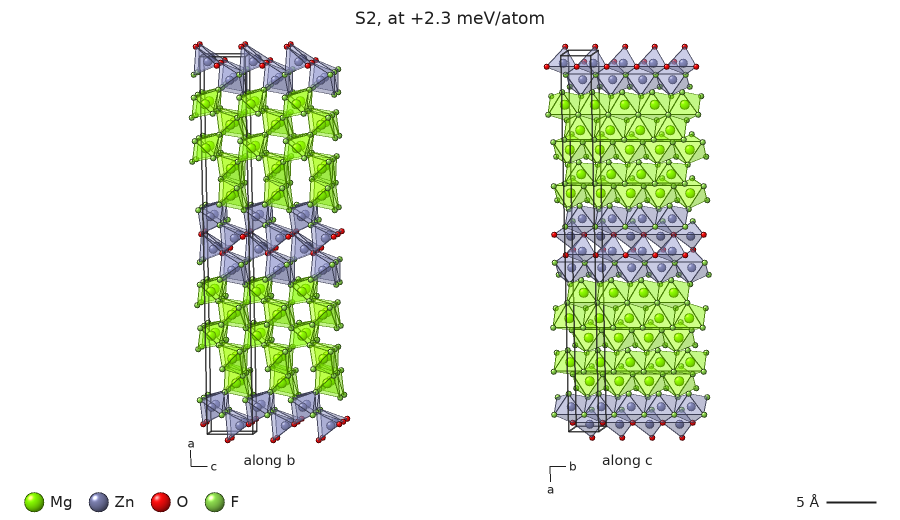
S2, at +2.3 meV/atom, seen along b (left) and along c (right), with its conventional cell outlined. Polyhedra are drawn round Mg and Zn.

S3, with 25 atoms in the cell that was calculated:
Cm; a 38.640, b 3.099, c 4.677, α 90.0, β 90.7, γ 90.0
Mg 2a 0.050 0.500 0.352
Mg 2a 0.424 0.000 0.889
Mg 2a 0.108 0.000 0.859
Mg 2a 0.492 0.500 0.844
Mg 2a 0.366 0.500 0.383
Zn 2a 0.168 0.500 0.358
Zn 2a 0.253 0.500 0.303
Zn 2a 0.306 0.000 0.871
Zn 2a 0.221 0.000 0.800
O 2a 0.260 0.000 0.068
O 2a 0.214 0.500 0.563
F 2a 0.288 0.500 0.617
F 2a 0.186 0.000 0.107
F 2a 0.130 0.500 0.064
F 2a 0.014 0.500 0.051
F 2a 0.467 0.000 0.666
F 2a 0.403 0.500 0.680
F 2a 0.146 0.000 0.573
F 2a 0.072 0.000 0.155
F 2a 0.448 0.500 0.069
F 2a 0.345 0.000 0.585
F 2a 0.328 0.500 0.091
F 2a 0.086 0.500 0.654
F 2a 0.028 0.000 0.549
F 2a 0.388 0.000 0.180
Mg has 6 F at 1.96–2.01 Å; Zn has 4 or 6 O/F at 1.92–2.07 Å.
Volume 11.20 Å³/atom. Energy +2.3 meV/atom.
By those neighbours, the Mg polyhedra share corners and edges with one another and form sheets; the Zn polyhedra share corners and edges with one another and form sheets. All the bonds between cations and anions together form a three-dimensional network.

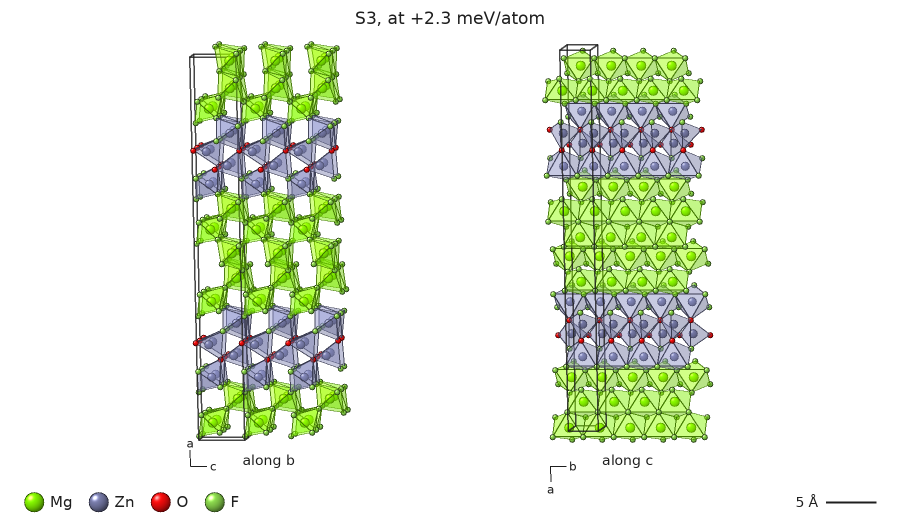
S3, at +2.3 meV/atom, seen along b (left) and along c (right), with its conventional cell outlined. Polyhedra are drawn round Mg and Zn.

S4, with 50 atoms in the cell that was calculated:
P1; a 5.601, b 5.601, c 19.415, α 92.6, β 92.5, γ 112.9
Mg 0.609 0.844 0.906
Mg 0.666 0.904 0.140
Mg 0.578 0.316 0.789
Mg 0.137 0.874 0.023
Mg 0.199 0.930 0.257
Mg 0.055 0.280 0.672
Mg 0.109 0.344 0.906
Mg 0.167 0.404 0.140
Mg 0.078 0.815 0.789
Mg 0.638 0.373 0.023
Zn 0.550 0.784 0.670
Zn 0.537 0.713 0.499
Zn 0.479 0.219 0.397
Zn 0.554 0.229 0.566
Zn 0.035 0.215 0.500
Zn 0.980 0.721 0.397
Zn 0.053 0.728 0.566
Zn 0.697 0.432 0.257
O 0.402 0.340 0.488
O 0.426 0.862 0.579
O 0.904 0.842 0.488
O 0.925 0.365 0.580
F 0.368 0.847 0.429
F 0.405 0.394 0.635
F 0.216 0.157 0.747
F 0.278 0.211 0.977
F 0.497 0.036 0.068
F 0.325 0.270 0.213
F 0.711 0.158 0.713
F 0.947 0.983 0.862
F 0.506 0.542 0.095
F 0.117 0.058 0.348
F 0.553 0.093 0.303
F 0.442 0.974 0.833
F 0.771 0.204 0.951
F 0.328 0.764 0.184
F 0.868 0.347 0.429
F 0.923 0.911 0.635
F 0.715 0.658 0.747
F 0.777 0.710 0.977
F 0.999 0.537 0.068
F 0.837 0.782 0.213
F 0.198 0.645 0.713
F 0.447 0.483 0.861
F 0.004 0.043 0.094
F 0.615 0.561 0.350
F 0.060 0.599 0.303
F 0.940 0.475 0.834
F 0.271 0.705 0.951
F 0.827 0.265 0.183
Mg has 6 O/F at 1.97–2.05 Å; Zn has 4 or 6 O/F at 1.91–2.08 Å.
Volume 11.18 Å³/atom. Energy +3.5 meV/atom.
By those neighbours, the Mg polyhedra share corners and edges with one another and form sheets; the Zn polyhedra share corners and edges with one another and form sheets. All the bonds between cations and anions together form a three-dimensional network.

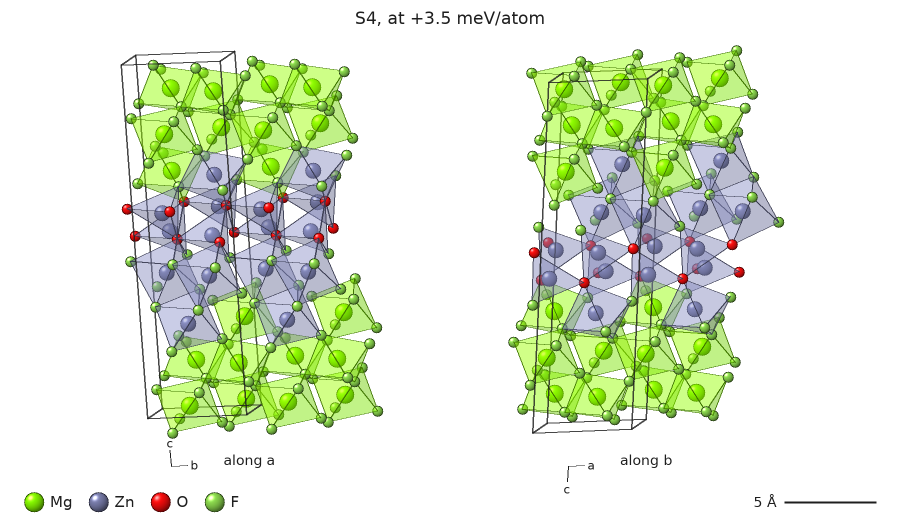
S4, at +3.5 meV/atom, seen along a (left) and along b (right), with its conventional cell outlined. Polyhedra are drawn round Mg and Zn.

S5, with 50 atoms in the cell that was calculated:
Pm; a 4.668, b 3.094, c 38.726, α 90.0, β 90.0, γ 90.0
Mg 1a 0.228 0.000 0.835
Mg 1a 0.233 0.000 0.952
Mg 1b 0.239 0.500 0.571
Mg 1b 0.735 0.500 0.894
Mg 1a 0.738 0.000 0.512
Mg 1a 0.736 0.000 0.629
Mg 1b 0.237 0.500 0.454
Mg 1a 0.235 0.000 0.069
Mg 1a 0.739 0.000 0.396
Mg 1b 0.733 0.500 0.011
Zn 1a 0.185 0.000 0.750
Zn 1b 0.747 0.500 0.698
Zn 1b 0.679 0.500 0.783
Zn 1b 0.232 0.500 0.336
Zn 1b 0.170 0.500 0.250
Zn 1a 0.733 0.000 0.199
Zn 1a 0.669 0.000 0.284
Zn 1b 0.731 0.500 0.128
O 1b 0.945 0.500 0.744
O 1a 0.444 0.000 0.790
O 1a 0.931 0.000 0.244
O 1b 0.431 0.500 0.290
F 1a 0.485 0.000 0.714
F 1b 0.997 0.500 0.817
F 1a 0.940 0.000 0.873
F 1a 0.930 0.000 0.988
F 1b 0.541 0.500 0.535
F 1b 0.945 0.500 0.607
F 1b 0.443 0.500 0.856
F 1b 0.033 0.500 0.930
F 1a 0.040 0.000 0.548
F 1a 0.947 0.000 0.674
F 1b 0.547 0.500 0.652
F 1a 0.531 0.000 0.916
F 1b 0.432 0.500 0.975
F 1a 0.440 0.000 0.593
F 1b 0.471 0.500 0.215
F 1a 0.979 0.000 0.318
F 1b 0.942 0.500 0.375
F 1b 0.935 0.500 0.490
F 1a 0.535 0.000 0.033
F 1a 0.945 0.000 0.106
F 1a 0.450 0.000 0.358
F 1a 0.038 0.000 0.432
F 1b 0.035 0.500 0.046
F 1b 0.939 0.500 0.175
F 1a 0.533 0.000 0.152
F 1b 0.536 0.500 0.418
F 1a 0.436 0.000 0.477
F 1b 0.433 0.500 0.091
Mg has 6 O/F at 1.96–2.03 Å; Zn has 4 or 6 O/F at 1.92–2.07 Å.
Volume 11.19 Å³/atom. Energy +3.6 meV/atom.
By those neighbours, the Mg polyhedra share corners and edges with one another and form sheets; the Zn polyhedra share corners and edges with one another and form sheets. All the bonds between cations and anions together form a three-dimensional network.

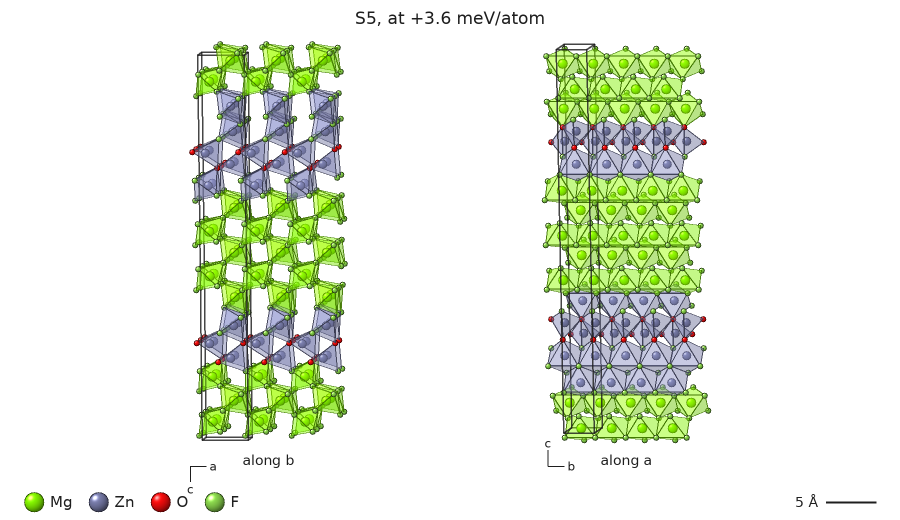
S5, at +3.6 meV/atom, seen along b (left) and along a (right), with its conventional cell outlined. Polyhedra are drawn round Mg and Zn.

S6, with 50 atoms in the cell that was calculated:
Pm; a 4.668, b 3.094, c 38.727, α 90.0, β 90.0, γ 90.0
Mg 1b 0.225 0.500 0.337
Mg 1b 0.230 0.500 0.454
Mg 1a 0.240 0.000 0.070
Mg 1b 0.739 0.500 0.895
Mg 1a 0.731 0.000 0.512
Mg 1a 0.727 0.000 0.628
Mg 1a 0.237 0.000 0.953
Mg 1b 0.232 0.500 0.571
Mg 1a 0.732 0.000 0.395
Mg 1b 0.738 0.500 0.012
Zn 1a 0.171 0.000 0.749
Zn 1b 0.734 0.500 0.698
Zn 1a 0.677 0.000 0.284
Zn 1a 0.232 0.000 0.835
Zn 1b 0.183 0.500 0.251
Zn 1a 0.745 0.000 0.200
Zn 1b 0.669 0.500 0.783
Zn 1b 0.737 0.500 0.129
O 1b 0.931 0.500 0.743
O 1b 0.441 0.500 0.291
O 1a 0.943 0.000 0.245
O 1a 0.432 0.000 0.789
F 1b 0.483 0.500 0.216
F 1b 0.979 0.500 0.817
F 1a 0.942 0.000 0.874
F 1a 0.935 0.000 0.989
F 1a 0.541 0.000 0.034
F 1b 0.937 0.500 0.607
F 1a 0.441 0.000 0.358
F 1b 0.038 0.500 0.931
F 1a 0.032 0.000 0.548
F 1a 0.936 0.000 0.674
F 1a 0.540 0.000 0.153
F 1b 0.528 0.500 0.417
F 1a 0.429 0.000 0.476
F 1b 0.438 0.500 0.092
F 1a 0.472 0.000 0.714
F 1a 0.994 0.000 0.319
F 1b 0.937 0.500 0.374
F 1b 0.928 0.500 0.489
F 1b 0.533 0.500 0.535
F 1a 0.950 0.000 0.107
F 1b 0.450 0.500 0.857
F 1a 0.030 0.000 0.431
F 1b 0.040 0.500 0.047
F 1b 0.948 0.500 0.176
F 1b 0.537 0.500 0.651
F 1a 0.536 0.000 0.917
F 1b 0.436 0.500 0.976
F 1a 0.433 0.000 0.592
Mg has 6 O/F at 1.96–2.04 Å; Zn has 4 or 6 O/F at 1.92–2.07 Å.
Volume 11.19 Å³/atom. Energy +3.6 meV/atom.
By those neighbours, the Mg polyhedra share corners and edges with one another and form sheets; the Zn polyhedra share corners and edges with one another and form sheets. All the bonds between cations and anions together form a three-dimensional network.

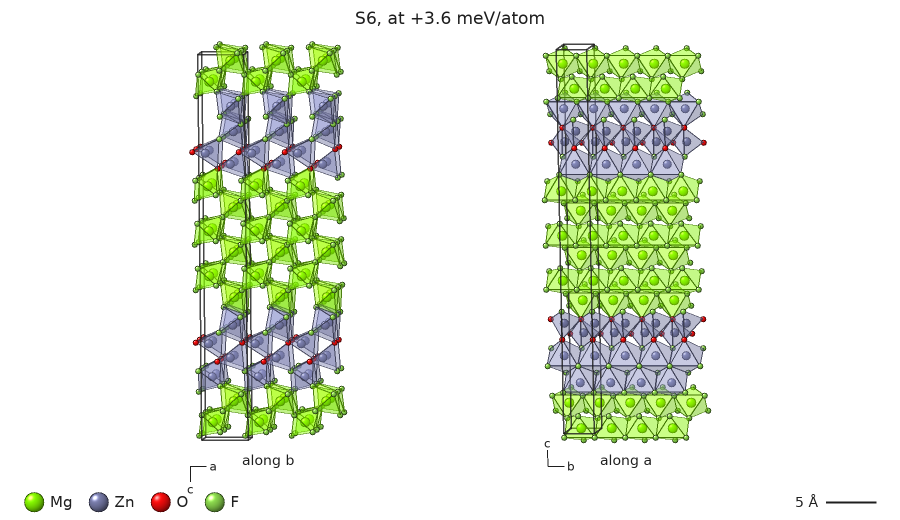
S6, at +3.6 meV/atom, seen along b (left) and along a (right), with its conventional cell outlined. Polyhedra are drawn round Mg and Zn.

S7, with 50 atoms in the cell that was calculated:
P1; a 4.673, b 6.191, c 19.407, α 85.4, β 90.0, γ 90.0
Mg 0.774 0.833 0.671
Mg 0.765 0.774 0.907
Mg 0.762 0.215 0.141
Mg 0.262 0.052 0.789
Mg 0.264 0.994 0.024
Mg 0.267 0.936 0.256
Mg 0.764 0.272 0.907
Mg 0.762 0.715 0.141
Mg 0.264 0.494 0.024
Mg 0.267 0.436 0.256
Zn 0.820 0.876 0.499
Zn 0.258 0.151 0.396
Zn 0.324 0.107 0.565
Zn 0.763 0.332 0.668
Zn 0.821 0.376 0.498
Zn 0.258 0.652 0.396
Zn 0.324 0.611 0.565
Zn 0.262 0.553 0.789
O 0.060 0.129 0.486
O 0.562 0.855 0.578
O 0.060 0.629 0.487
O 0.560 0.355 0.578
F 0.520 0.893 0.427
F 0.010 0.084 0.633
F 0.052 0.818 0.747
F 0.067 0.755 0.978
F 0.461 0.233 0.069
F 0.057 0.197 0.214
F 0.550 0.065 0.712
F 0.966 0.035 0.863
F 0.961 0.976 0.095
F 0.057 0.913 0.347
F 0.456 0.175 0.302
F 0.469 0.796 0.834
F 0.566 0.012 0.952
F 0.562 0.954 0.184
F 0.520 0.393 0.428
F 0.012 0.599 0.634
F 0.056 0.308 0.746
F 0.067 0.255 0.978
F 0.461 0.732 0.069
F 0.057 0.697 0.214
F 0.554 0.578 0.712
F 0.960 0.533 0.863
F 0.962 0.476 0.095
F 0.057 0.413 0.347
F 0.456 0.675 0.302
F 0.470 0.286 0.833
F 0.565 0.512 0.952
F 0.562 0.454 0.184
Mg has 6 O/F at 1.96–2.04 Å; Zn has 4 or 6 O/F at 1.91–2.08 Å.
Volume 11.19 Å³/atom. Energy +3.7 meV/atom.
By those neighbours, the Mg polyhedra share corners and edges with one another and form sheets; the Zn polyhedra share corners and edges with one another and form sheets. All the bonds between cations and anions together form a three-dimensional network.

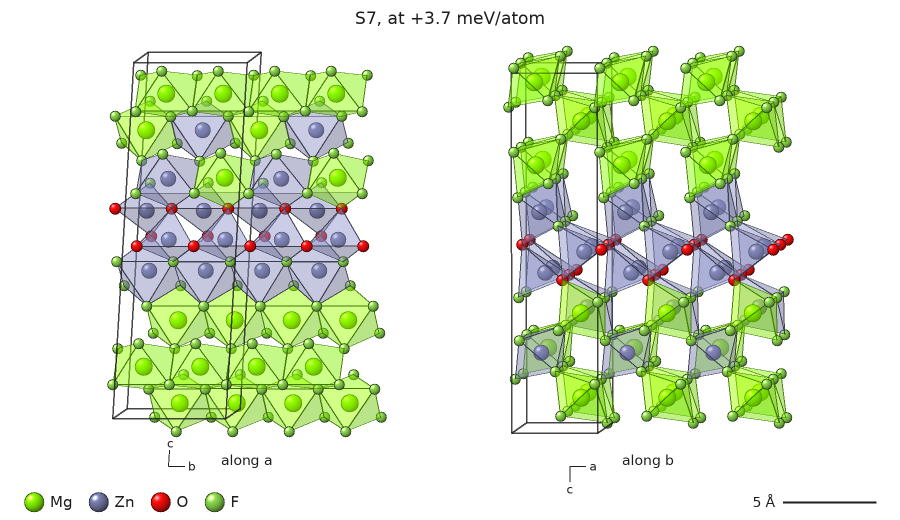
S7, at +3.7 meV/atom, seen along a (left) and along b (right), with its conventional cell outlined. Polyhedra are drawn round Mg and Zn.

S8, with 50 atoms in the cell that was calculated:
Cm; a 38.720, b 3.094, c 9.339, α 90.0, β 90.0, γ 90.0
Mg 2a 0.173 0.000 0.838
Mg 2a 0.057 0.000 0.839
Mg 2a 0.290 0.000 0.836
Mg 2a 0.231 0.500 0.590
Mg 2a 0.115 0.500 0.586
Mg 2a 0.173 0.000 0.338
Mg 2a 0.056 0.000 0.338
Mg 2a 0.232 0.500 0.087
Mg 2a 0.115 0.500 0.088
Mg 2a 0.498 0.000 0.083
Zn 2a 0.445 0.500 0.810
Zn 2a 0.360 0.500 0.840
Zn 2a 0.497 0.000 0.588
Zn 2a 0.412 0.000 0.559
Zn 2a 0.445 0.500 0.306
Zn 2a 0.360 0.500 0.341
Zn 2a 0.290 0.000 0.337
Zn 2a 0.411 0.000 0.060
O 2a 0.451 0.000 0.691
O 2a 0.405 0.500 0.940
O 2a 0.451 0.000 0.188
O 2a 0.406 0.500 0.440
F 2a 0.209 0.000 0.988
F 2a 0.268 0.500 0.940
F 2a 0.137 0.000 0.686
F 2a 0.079 0.500 0.737
F 2a 0.479 0.500 0.966
F 2a 0.376 0.000 0.710
F 2a 0.254 0.000 0.690
F 2a 0.150 0.500 0.937
F 2a 0.035 0.500 0.942
F 2a 0.019 0.000 0.696
F 2a 0.336 0.000 0.940
F 2a 0.313 0.500 0.741
F 2a 0.195 0.500 0.739
F 2a 0.093 0.000 0.989
F 2a 0.209 0.000 0.490
F 2a 0.268 0.500 0.444
F 2a 0.137 0.000 0.188
F 2a 0.078 0.500 0.236
F 2a 0.479 0.500 0.462
F 2a 0.376 0.000 0.210
F 2a 0.253 0.000 0.186
F 2a 0.150 0.500 0.436
F 2a 0.035 0.500 0.440
F 2a 0.018 0.000 0.191
F 2a 0.337 0.000 0.444
F 2a 0.314 0.500 0.239
F 2a 0.196 0.500 0.239
F 2a 0.092 0.000 0.487
Mg has 6 O/F at 1.96–2.04 Å; Zn has 4 or 6 O/F at 1.92–2.07 Å.
Volume 11.19 Å³/atom. Energy +3.8 meV/atom.
By those neighbours, the Mg polyhedra share corners and edges with one another and form sheets; the Zn polyhedra share corners and edges with one another and form sheets. All the bonds between cations and anions together form a three-dimensional network.

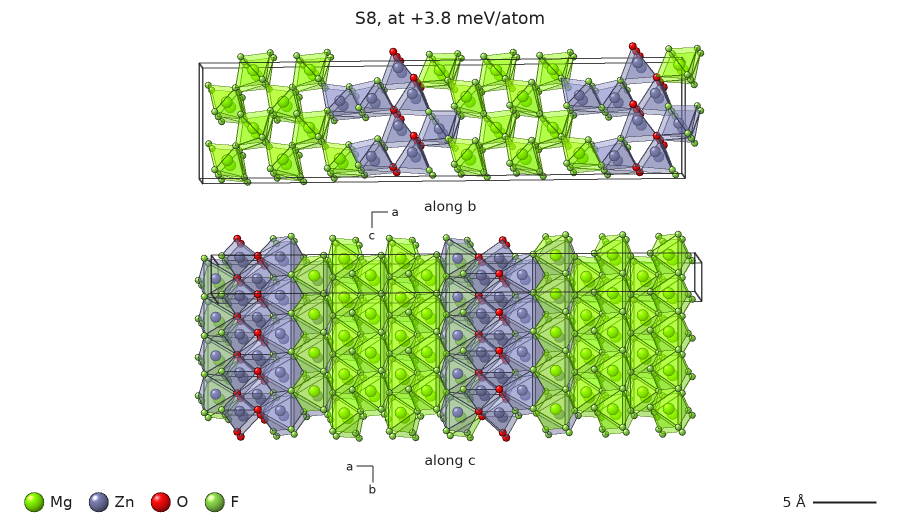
S8, at +3.8 meV/atom, seen along b (above) and along c (below), with its conventional cell outlined. Polyhedra are drawn round Mg and Zn.

S9, with 50 atoms in the cell that was calculated:
P1; a 5.604, b 5.604, c 19.410, α 92.6, β 92.5, γ 112.9
Mg 0.895 0.656 0.092
Mg 0.338 0.095 0.859
Mg 0.366 0.625 0.976
Mg 0.307 0.569 0.743
Mg 0.450 0.219 0.329
Mg 0.394 0.155 0.092
Mg 0.838 0.595 0.859
Mg 0.925 0.183 0.210
Mg 0.866 0.126 0.975
Mg 0.807 0.068 0.743
Zn 0.953 0.714 0.331
Zn 0.967 0.787 0.502
Zn 0.525 0.780 0.604
Zn 0.450 0.772 0.434
Zn 0.425 0.684 0.210
Zn 0.469 0.285 0.500
Zn 0.025 0.280 0.604
Zn 0.949 0.270 0.435
O 0.600 0.658 0.513
O 0.077 0.636 0.422
O 0.102 0.159 0.513
O 0.579 0.135 0.421
F 0.136 0.653 0.572
F 0.580 0.589 0.365
F 0.284 0.336 0.253
F 0.225 0.288 0.021
F 0.506 0.963 0.931
F 0.672 0.724 0.786
F 0.306 0.855 0.288
F 0.056 0.016 0.137
F 0.999 0.956 0.904
F 0.388 0.442 0.652
F 0.450 0.902 0.698
F 0.055 0.522 0.166
F 0.233 0.794 0.048
F 0.177 0.734 0.815
F 0.636 0.153 0.572
F 0.099 0.105 0.366
F 0.796 0.845 0.253
F 0.726 0.789 0.021
F 0.007 0.463 0.930
F 0.172 0.224 0.786
F 0.793 0.341 0.287
F 0.557 0.515 0.136
F 0.500 0.456 0.904
F 0.888 0.941 0.652
F 0.950 0.402 0.698
F 0.566 0.030 0.165
F 0.733 0.295 0.047
F 0.677 0.234 0.815
Mg has 6 O/F at 1.96–2.05 Å; Zn has 4 or 6 O/F at 1.91–2.09 Å.
Volume 11.19 Å³/atom. Energy +3.8 meV/atom.
By those neighbours, the Mg polyhedra share corners and edges with one another and form sheets; the Zn polyhedra share corners and edges with one another and form sheets. All the bonds between cations and anions together form a three-dimensional network.

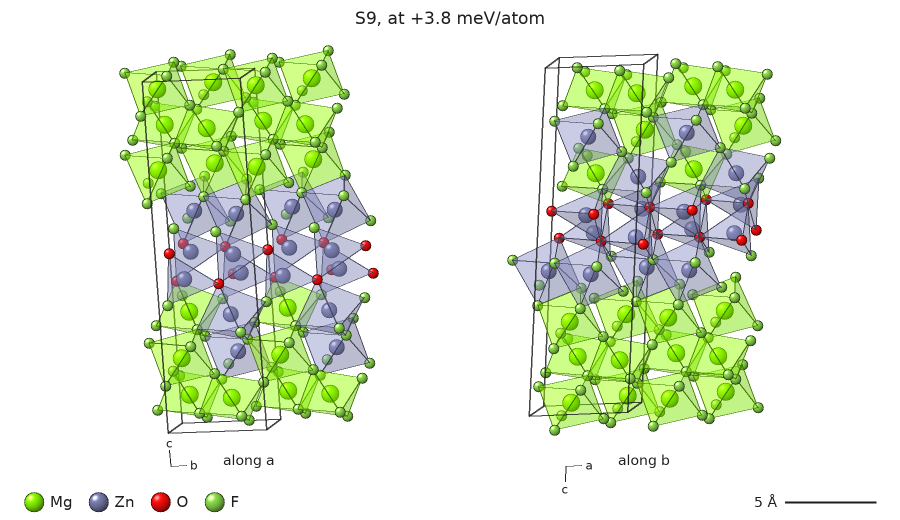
S9, at +3.8 meV/atom, seen along a (left) and along b (right), with its conventional cell outlined. Polyhedra are drawn round Mg and Zn.

S10, with 50 atoms in the cell that was calculated:
P1; a 4.673, b 6.192, c 19.407, α 94.6, β 90.0, γ 90.0
Mg 0.224 0.168 0.672
Mg 0.233 0.227 0.907
Mg 0.236 0.785 0.142
Mg 0.736 0.948 0.789
Mg 0.735 0.007 0.025
Mg 0.732 0.064 0.258
Mg 0.236 0.285 0.142
Mg 0.736 0.446 0.789
Mg 0.735 0.505 0.025
Mg 0.732 0.564 0.258
Zn 0.178 0.124 0.500
Zn 0.740 0.848 0.397
Zn 0.674 0.893 0.566
Zn 0.234 0.667 0.670
Zn 0.234 0.727 0.907
Zn 0.177 0.624 0.500
Zn 0.740 0.348 0.397
Zn 0.674 0.389 0.566
O 0.938 0.871 0.488
O 0.436 0.144 0.580
O 0.938 0.371 0.488
O 0.438 0.644 0.579
F 0.478 0.106 0.429
F 0.988 0.916 0.635
F 0.941 0.187 0.748
F 0.934 0.245 0.980
F 0.537 0.767 0.070
F 0.942 0.803 0.215
F 0.446 0.935 0.713
F 0.031 0.970 0.862
F 0.037 0.024 0.096
F 0.941 0.086 0.349
F 0.542 0.825 0.303
F 0.530 0.208 0.834
F 0.436 0.993 0.953
F 0.437 0.046 0.186
F 0.478 0.606 0.429
F 0.988 0.401 0.635
F 0.940 0.686 0.747
F 0.928 0.745 0.980
F 0.538 0.267 0.070
F 0.942 0.303 0.215
F 0.446 0.421 0.713
F 0.031 0.461 0.862
F 0.037 0.524 0.096
F 0.941 0.586 0.349
F 0.542 0.325 0.303
F 0.535 0.708 0.833
F 0.436 0.483 0.953
F 0.437 0.546 0.186
Mg has 6 O/F at 1.96–2.04 Å; Zn has 4 or 6 O/F at 1.91–2.08 Å.
Volume 11.20 Å³/atom. Energy +3.9 meV/atom.
By those neighbours, the Mg polyhedra share corners and edges with one another and form sheets; the Zn polyhedra share corners and edges with one another and form isolated groups and sheets. All the bonds between cations and anions together form a three-dimensional network.

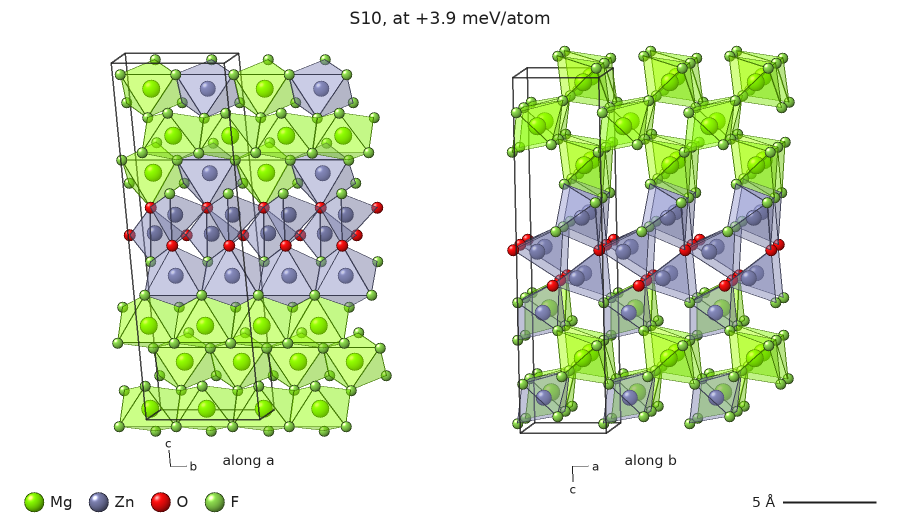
S10, at +3.9 meV/atom, seen along a (left) and along b (right), with its conventional cell outlined. Polyhedra are drawn round Mg and Zn.

S11, with 50 atoms in the cell that was calculated:
P1; a 4.672, b 6.192, c 19.410, α 85.4, β 90.0, γ 90.0
Mg 0.773 0.831 0.671
Mg 0.764 0.773 0.905
Mg 0.762 0.212 0.141
Mg 0.262 0.051 0.788
Mg 0.263 0.993 0.023
Mg 0.266 0.934 0.257
Mg 0.763 0.272 0.905
Mg 0.762 0.714 0.141
Mg 0.262 0.552 0.789
Mg 0.266 0.434 0.257
Zn 0.820 0.874 0.499
Zn 0.258 0.149 0.396
Zn 0.324 0.105 0.565
Zn 0.763 0.332 0.669
Zn 0.821 0.374 0.499
Zn 0.258 0.650 0.396
Zn 0.324 0.609 0.565
Zn 0.263 0.493 0.023
O 0.060 0.127 0.487
O 0.561 0.854 0.579
O 0.060 0.627 0.487
O 0.559 0.354 0.578
F 0.520 0.891 0.428
F 0.010 0.083 0.634
F 0.055 0.812 0.747
F 0.063 0.760 0.977
F 0.464 0.226 0.069
F 0.056 0.195 0.214
F 0.552 0.064 0.712
F 0.962 0.034 0.860
F 0.963 0.975 0.096
F 0.057 0.911 0.348
F 0.456 0.173 0.302
F 0.465 0.791 0.833
F 0.563 0.011 0.950
F 0.562 0.952 0.185
F 0.520 0.391 0.428
F 0.010 0.598 0.634
F 0.059 0.313 0.745
F 0.063 0.249 0.977
F 0.464 0.737 0.069
F 0.056 0.695 0.214
F 0.551 0.577 0.713
F 0.964 0.533 0.861
F 0.957 0.475 0.096
F 0.057 0.411 0.348
F 0.456 0.673 0.302
F 0.466 0.291 0.832
F 0.568 0.511 0.950
F 0.560 0.452 0.184
Mg has 6 O/F at 1.96–2.05 Å; Zn has 4 or 6 O/F at 1.91–2.08 Å.
Volume 11.19 Å³/atom. Energy +4.0 meV/atom.
By those neighbours, the Mg polyhedra share corners and edges with one another and form sheets; the Zn polyhedra share corners and edges with one another and form isolated groups and sheets. All the bonds between cations and anions together form a three-dimensional network.

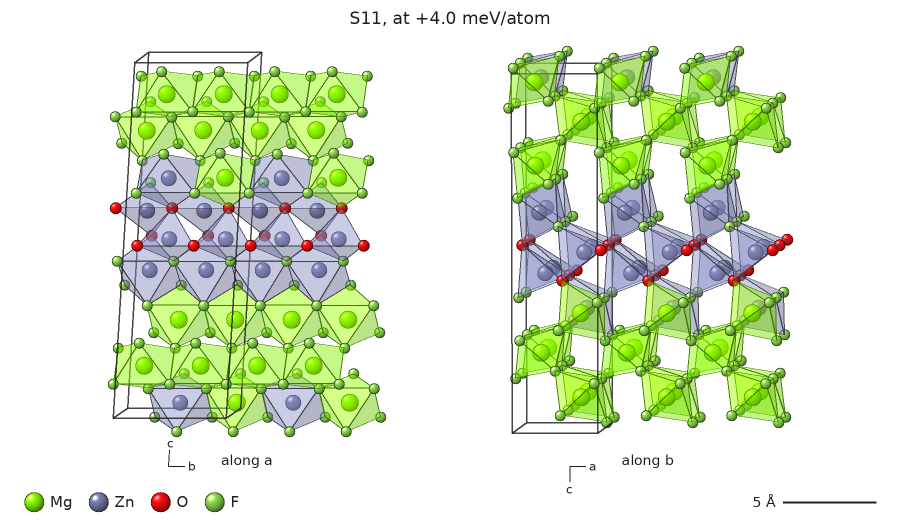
S11, at +4.0 meV/atom, seen along a (left) and along b (right), with its conventional cell outlined. Polyhedra are drawn round Mg and Zn.

S12, with 50 atoms in the cell that was calculated:
P1; a 5.604, b 5.605, c 19.410, α 92.5, β 92.5, γ 112.9
Mg 0.896 0.656 0.094
Mg 0.338 0.097 0.859
Mg 0.426 0.684 0.212
Mg 0.367 0.627 0.976
Mg 0.807 0.069 0.743
Mg 0.950 0.720 0.329
Mg 0.838 0.596 0.859
Mg 0.927 0.186 0.212
Mg 0.866 0.126 0.976
Mg 0.307 0.570 0.743
Zn 0.456 0.216 0.331
Zn 0.469 0.287 0.502
Zn 0.026 0.280 0.604
Zn 0.952 0.273 0.435
Zn 0.396 0.156 0.094
Zn 0.970 0.785 0.500
Zn 0.526 0.781 0.604
Zn 0.450 0.771 0.435
O 0.102 0.158 0.513
O 0.579 0.137 0.422
O 0.603 0.660 0.513
O 0.080 0.636 0.421
F 0.637 0.153 0.572
F 0.083 0.090 0.366
F 0.291 0.342 0.254
F 0.226 0.290 0.021
F 0.506 0.964 0.931
F 0.672 0.725 0.786
F 0.808 0.356 0.288
F 0.051 0.014 0.139
F 0.999 0.957 0.904
F 0.889 0.942 0.652
F 0.950 0.403 0.698
F 0.064 0.525 0.167
F 0.230 0.789 0.048
F 0.178 0.736 0.815
F 0.137 0.653 0.572
F 0.599 0.606 0.366
F 0.788 0.844 0.254
F 0.726 0.790 0.022
F 0.007 0.463 0.930
F 0.172 0.226 0.786
F 0.293 0.842 0.288
F 0.561 0.524 0.139
F 0.500 0.458 0.904
F 0.389 0.442 0.652
F 0.450 0.903 0.698
F 0.563 0.027 0.169
F 0.740 0.299 0.048
F 0.677 0.235 0.815
Mg has 6 O/F at 1.96–2.05 Å; Zn has 4 or 6 O/F at 1.91–2.08 Å.
Volume 11.19 Å³/atom. Energy +4.1 meV/atom.
By those neighbours, the Mg polyhedra share corners and edges with one another and form sheets; the Zn polyhedra share corners and edges with one another and form isolated groups and sheets. All the bonds between cations and anions together form a three-dimensional network.

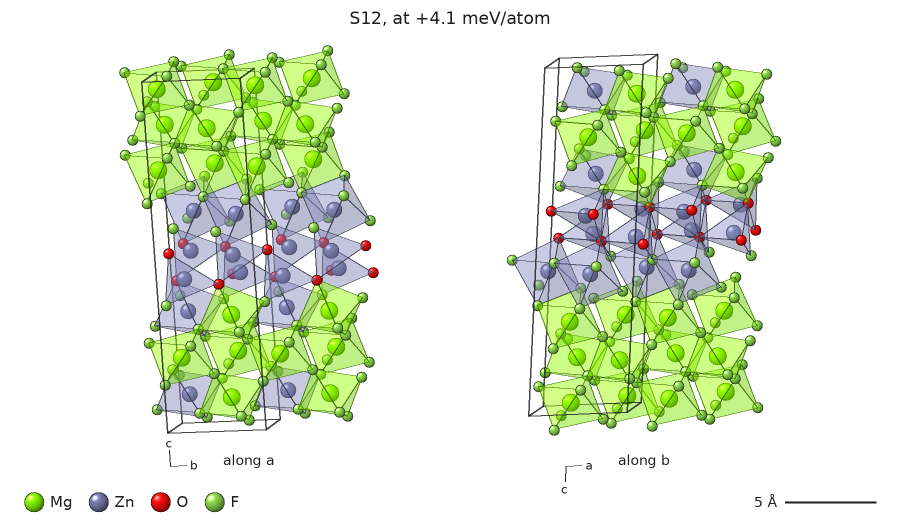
S12, at +4.1 meV/atom, seen along a (left) and along b (right), with its conventional cell outlined. Polyhedra are drawn round Mg and Zn.

S13, with 50 atoms in the cell that was calculated:
P1; a 4.672, b 6.192, c 19.410, α 94.6, β 90.0, γ 90.0
Mg 0.654 0.588 0.347
Mg 0.656 0.530 0.114
Mg 0.652 0.647 0.582
Mg 0.154 0.809 0.231
Mg 0.654 0.089 0.347
Mg 0.656 0.030 0.114
Mg 0.652 0.149 0.582
Mg 0.156 0.368 0.465
Mg 0.153 0.309 0.231
Mg 0.144 0.251 0.997
Zn 0.594 0.976 0.891
Zn 0.660 0.933 0.721
Zn 0.156 0.868 0.465
Zn 0.154 0.750 0.994
Zn 0.097 0.708 0.824
Zn 0.594 0.472 0.891
Zn 0.660 0.432 0.722
Zn 0.098 0.208 0.825
O 0.359 0.728 0.904
O 0.858 0.955 0.812
O 0.357 0.228 0.904
O 0.858 0.455 0.812
F 0.954 0.601 0.419
F 0.859 0.887 0.540
F 0.353 0.571 0.276
F 0.452 0.791 0.157
F 0.908 0.999 0.960
F 0.399 0.691 0.754
F 0.361 0.624 0.510
F 0.853 0.827 0.302
F 0.366 0.504 0.038
F 0.861 0.671 0.673
F 0.462 0.909 0.627
F 0.461 0.850 0.392
F 0.858 0.769 0.071
F 0.452 0.291 0.158
F 0.954 0.112 0.419
F 0.864 0.387 0.539
F 0.353 0.070 0.276
F 0.955 0.549 0.186
F 0.908 0.484 0.960
F 0.398 0.190 0.753
F 0.361 0.135 0.510
F 0.851 0.327 0.301
F 0.862 0.270 0.072
F 0.861 0.170 0.673
F 0.462 0.409 0.628
F 0.455 0.350 0.392
F 0.955 0.047 0.186
F 0.366 0.018 0.038
Mg has 6 O/F at 1.96–2.05 Å; Zn has 4 or 6 O/F at 1.91–2.08 Å.
Volume 11.19 Å³/atom. Energy +4.1 meV/atom.
By those neighbours, the Mg polyhedra share corners and edges with one another and form sheets; the Zn polyhedra share corners and edges with one another and form isolated groups and sheets. All the bonds between cations and anions together form a three-dimensional network.

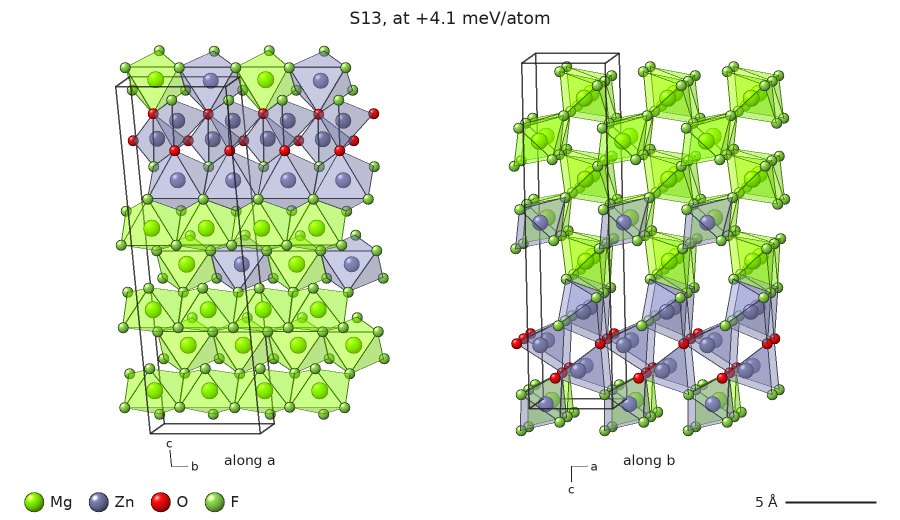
S13, at +4.1 meV/atom, seen along a (left) and along b (right), with its conventional cell outlined. Polyhedra are drawn round Mg and Zn.

S14, with 50 atoms in the cell that was calculated:
P1; a 4.672, b 6.192, c 19.408, α 94.6, β 90.0, γ 90.0
Mg 0.227 0.167 0.672
Mg 0.235 0.225 0.906
Mg 0.238 0.783 0.140
Mg 0.738 0.946 0.789
Mg 0.737 0.003 0.023
Mg 0.735 0.061 0.257
Mg 0.236 0.725 0.906
Mg 0.738 0.445 0.789
Mg 0.737 0.505 0.023
Mg 0.735 0.563 0.258
Zn 0.180 0.123 0.500
Zn 0.742 0.848 0.397
Zn 0.676 0.892 0.566
Zn 0.237 0.666 0.670
Zn 0.238 0.283 0.141
Zn 0.179 0.623 0.499
Zn 0.742 0.347 0.397
Zn 0.676 0.388 0.566
O 0.940 0.870 0.488
O 0.439 0.143 0.579
O 0.940 0.370 0.487
O 0.441 0.643 0.579
F 0.480 0.105 0.428
F 0.990 0.915 0.635
F 0.944 0.186 0.748
F 0.935 0.243 0.977
F 0.538 0.765 0.068
F 0.946 0.802 0.215
F 0.448 0.934 0.713
F 0.037 0.963 0.861
F 0.036 0.017 0.094
F 0.943 0.085 0.348
F 0.545 0.824 0.303
F 0.535 0.207 0.834
F 0.434 0.986 0.951
F 0.443 0.039 0.185
F 0.481 0.605 0.429
F 0.990 0.400 0.635
F 0.940 0.685 0.746
F 0.933 0.742 0.977
F 0.543 0.265 0.067
F 0.942 0.302 0.215
F 0.448 0.420 0.713
F 0.037 0.464 0.861
F 0.036 0.527 0.094
F 0.943 0.585 0.349
F 0.544 0.324 0.302
F 0.534 0.707 0.833
F 0.434 0.486 0.951
F 0.443 0.549 0.185
Mg has 6 O/F at 1.96–2.05 Å; Zn has 4 or 6 O/F at 1.91–2.08 Å.
Volume 11.20 Å³/atom. Energy +4.1 meV/atom.
By those neighbours, the Mg polyhedra share corners and edges with one another and form sheets; the Zn polyhedra share corners and edges with one another and form isolated groups and sheets. All the bonds between cations and anions together form a three-dimensional network.

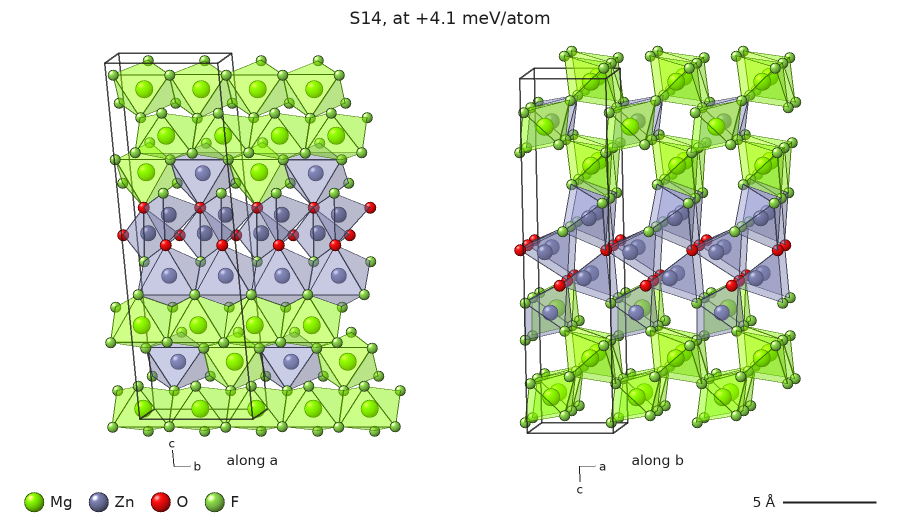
S14, at +4.1 meV/atom, seen along a (left) and along b (right), with its conventional cell outlined. Polyhedra are drawn round Mg and Zn.

S15, with 50 atoms in the cell that was calculated:
P1; a 4.672, b 6.192, c 19.412, α 85.4, β 89.9, γ 90.0
Mg 0.319 0.585 0.595
Mg 0.315 0.527 0.829
Mg 0.819 0.364 0.479
Mg 0.819 0.306 0.712
Mg 0.319 0.085 0.595
Mg 0.315 0.027 0.829
Mg 0.334 0.929 0.224
Mg 0.325 0.143 0.361
Mg 0.818 0.865 0.479
Mg 0.819 0.806 0.712
Zn 0.383 0.971 0.053
Zn 0.318 0.428 0.221
Zn 0.320 0.644 0.362
Zn 0.822 0.247 0.949
Zn 0.884 0.707 0.120
Zn 0.385 0.471 0.053
Zn 0.822 0.747 0.949
Zn 0.884 0.202 0.119
O 0.622 0.724 0.040
O 0.120 0.451 0.131
O 0.621 0.224 0.040
O 0.124 0.951 0.132
F 0.019 0.603 0.523
F 0.109 0.377 0.404
F 0.621 0.568 0.667
F 0.519 0.288 0.784
F 0.075 0.488 0.984
F 0.578 0.694 0.190
F 0.622 0.625 0.435
F 0.121 0.324 0.640
F 0.111 0.267 0.871
F 0.604 0.508 0.905
F 0.121 0.675 0.267
F 0.516 0.402 0.315
F 0.516 0.347 0.550
F 0.018 0.545 0.756
F 0.017 0.103 0.524
F 0.110 0.889 0.405
F 0.621 0.067 0.667
F 0.519 0.788 0.784
F 0.076 0.988 0.984
F 0.578 0.180 0.190
F 0.616 0.126 0.434
F 0.121 0.824 0.640
F 0.111 0.766 0.871
F 0.604 0.008 0.904
F 0.124 0.160 0.269
F 0.521 0.909 0.316
F 0.516 0.847 0.550
F 0.018 0.045 0.756
Mg has 6 O/F at 1.96–2.03 Å; Zn has 4 or 6 O/F at 1.91–2.09 Å.
Volume 11.19 Å³/atom. Energy +4.1 meV/atom.
By those neighbours, the Mg polyhedra share corners and edges with one another and form sheets; the Zn polyhedra share corners and edges with one another and form sheets. All the bonds between cations and anions together form a three-dimensional network.

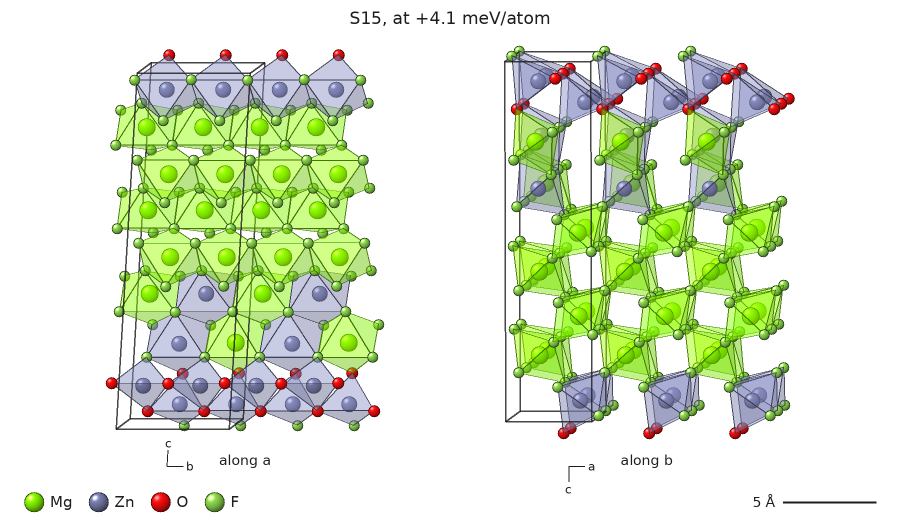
S15, at +4.1 meV/atom, seen along a (left) and along b (right), with its conventional cell outlined. Polyhedra are drawn round Mg and Zn.

S16, with 50 atoms in the cell that was calculated:
P1; a 5.605, b 5.605, c 19.410, α 92.6, β 92.5, γ 112.9
Mg 0.945 0.718 0.328
Mg 0.891 0.655 0.094
Mg 0.333 0.094 0.858
Mg 0.421 0.682 0.211
Mg 0.361 0.624 0.976
Mg 0.301 0.567 0.742
Mg 0.390 0.154 0.094
Mg 0.832 0.593 0.858
Mg 0.921 0.183 0.211
Mg 0.801 0.066 0.742
Zn 0.964 0.783 0.499
Zn 0.520 0.778 0.603
Zn 0.445 0.769 0.434
Zn 0.450 0.214 0.330
Zn 0.462 0.285 0.501
Zn 0.020 0.278 0.603
Zn 0.946 0.270 0.434
Zn 0.861 0.124 0.976
O 0.597 0.657 0.512
O 0.075 0.633 0.420
O 0.096 0.156 0.512
O 0.573 0.135 0.421
F 0.131 0.651 0.571
F 0.594 0.604 0.365
F 0.284 0.340 0.254
F 0.228 0.291 0.022
F 0.495 0.958 0.930
F 0.666 0.722 0.785
F 0.289 0.840 0.287
F 0.051 0.016 0.138
F 0.994 0.954 0.903
F 0.382 0.440 0.651
F 0.445 0.901 0.697
F 0.059 0.523 0.166
F 0.228 0.794 0.049
F 0.171 0.733 0.814
F 0.631 0.151 0.571
F 0.077 0.087 0.365
F 0.784 0.842 0.253
F 0.718 0.781 0.022
F 0.005 0.468 0.930
F 0.167 0.223 0.785
F 0.801 0.353 0.287
F 0.553 0.515 0.139
F 0.494 0.455 0.904
F 0.883 0.939 0.651
F 0.944 0.400 0.697
F 0.557 0.024 0.167
F 0.728 0.294 0.050
F 0.673 0.232 0.815
Mg has 6 O/F at 1.96–2.05 Å; Zn has 4 or 6 O/F at 1.91–2.08 Å.
Volume 11.20 Å³/atom. Energy +4.1 meV/atom.
By those neighbours, the Mg polyhedra share corners and edges with one another and form sheets; the Zn polyhedra share corners and edges with one another and form isolated groups and sheets. All the bonds between cations and anions together form a three-dimensional network.

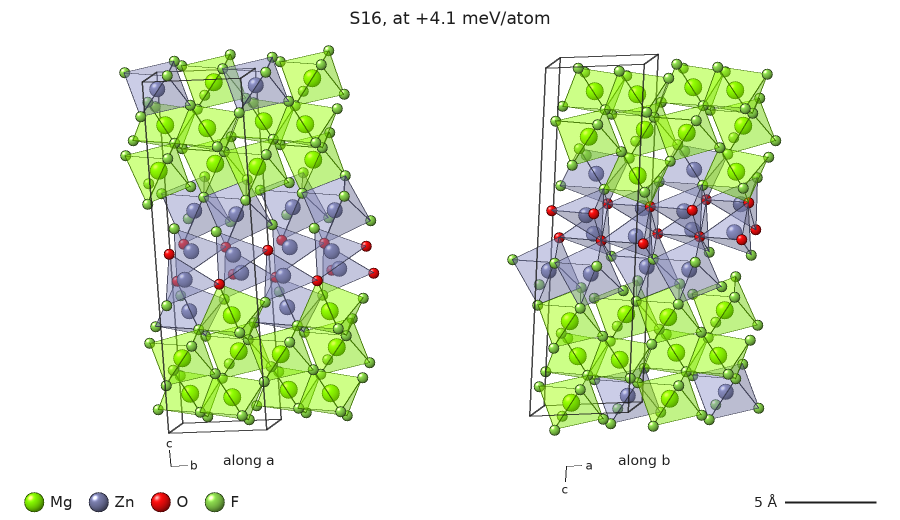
S16, at +4.1 meV/atom, seen along a (left) and along b (right), with its conventional cell outlined. Polyhedra are drawn round Mg and Zn.

S17, with 50 atoms in the cell that was calculated:
P1; a 5.605, b 5.605, c 19.408, α 92.5, β 92.6, γ 112.9
Mg 0.346 0.107 0.907
Mg 0.906 0.664 0.141
Mg 0.318 0.577 0.789
Mg 0.376 0.635 0.025
Mg 0.433 0.695 0.257
Mg 0.783 0.552 0.672
Mg 0.407 0.163 0.141
Mg 0.817 0.076 0.789
Mg 0.877 0.136 0.025
Mg 0.933 0.195 0.257
Zn 0.286 0.048 0.669
Zn 0.215 0.034 0.498
Zn 0.222 0.476 0.396
Zn 0.230 0.551 0.566
Zn 0.847 0.606 0.907
Zn 0.717 0.533 0.500
Zn 0.721 0.976 0.396
Zn 0.731 0.052 0.566
O 0.344 0.401 0.487
O 0.365 0.924 0.578
O 0.842 0.899 0.487
O 0.867 0.422 0.579
F 0.348 0.865 0.428
F 0.414 0.421 0.634
F 0.660 0.713 0.747
F 0.713 0.776 0.980
F 0.038 0.496 0.069
F 0.278 0.329 0.214
F 0.148 0.696 0.713
F 0.989 0.951 0.861
F 0.046 0.002 0.096
F 0.560 0.613 0.348
F 0.099 0.551 0.302
F 0.476 0.940 0.833
F 0.214 0.772 0.952
F 0.267 0.824 0.185
F 0.849 0.365 0.428
F 0.896 0.903 0.634
F 0.159 0.213 0.746
F 0.213 0.276 0.979
F 0.540 0.995 0.070
F 0.777 0.829 0.214
F 0.660 0.208 0.713
F 0.479 0.441 0.861
F 0.545 0.501 0.096
F 0.060 0.113 0.348
F 0.599 0.051 0.302
F 0.978 0.438 0.832
F 0.703 0.262 0.952
F 0.768 0.325 0.185
Mg has 6 O/F at 1.96–2.05 Å; Zn has 4 or 6 O/F at 1.91–2.08 Å.
Volume 11.19 Å³/atom. Energy +4.1 meV/atom.
By those neighbours, the Mg polyhedra share corners and edges with one another and form sheets; the Zn polyhedra share corners and edges with one another and form isolated groups and sheets. All the bonds between cations and anions together form a three-dimensional network.

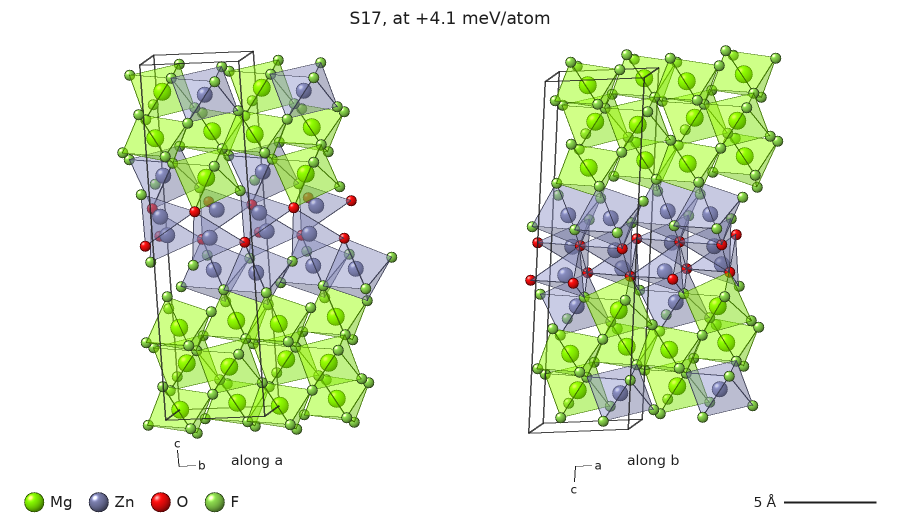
S17, at +4.1 meV/atom, seen along a (left) and along b (right), with its conventional cell outlined. Polyhedra are drawn round Mg and Zn.

S87, with 50 atoms in the cell that was calculated:
P1; a 3.090, b 9.428, c 19.324, α 89.9, β 85.4, γ 90.0
Mg 0.533 0.120 0.905
Mg 0.417 0.121 0.139
Mg 0.091 0.372 0.789
Mg 0.975 0.369 0.022
Mg 0.859 0.368 0.256
Mg 0.533 0.619 0.906
Mg 0.417 0.618 0.139
Mg 0.091 0.870 0.790
Mg 0.975 0.870 0.023
Mg 0.860 0.866 0.253
Zn 0.651 0.114 0.671
Zn 0.737 0.097 0.503
Zn 0.289 0.365 0.397
Zn 0.203 0.339 0.569
Zn 0.651 0.622 0.667
Zn 0.740 0.587 0.492
Zn 0.290 0.893 0.394
Zn 0.205 0.834 0.560
O 0.243 0.458 0.488
O 0.696 0.221 0.582
O 0.245 0.980 0.486
O 0.699 0.717 0.574
F 0.775 0.232 0.425
F 0.167 0.495 0.636
F 0.612 0.474 0.747
F 0.497 0.467 0.977
F 0.452 0.272 0.068
F 0.380 0.472 0.213
F 0.129 0.224 0.715
F 0.055 0.020 0.861
F 0.939 0.021 0.094
F 0.813 0.470 0.348
F 0.337 0.272 0.301
F 0.569 0.271 0.834
F 0.010 0.217 0.952
F 0.895 0.219 0.184
F 0.258 0.712 0.442
F 0.170 0.989 0.632
F 0.612 0.970 0.747
F 0.497 0.968 0.977
F 0.452 0.772 0.069
F 0.381 0.972 0.212
F 0.129 0.728 0.713
F 0.055 0.521 0.862
F 0.940 0.520 0.094
F 0.814 0.974 0.346
F 0.336 0.780 0.302
F 0.568 0.769 0.834
F 0.010 0.717 0.952
F 0.895 0.717 0.184
Mg has 6 F at 1.94–2.05 Å; Zn has 4 to 6 O/F at 1.92–2.18 Å.
Volume 11.22 Å³/atom. Energy +7.9 meV/atom.
By those neighbours, the Mg polyhedra share corners and edges with one another and form sheets; the Zn polyhedra share corners and edges with one another and form sheets. All the bonds between cations and anions together form a three-dimensional network.

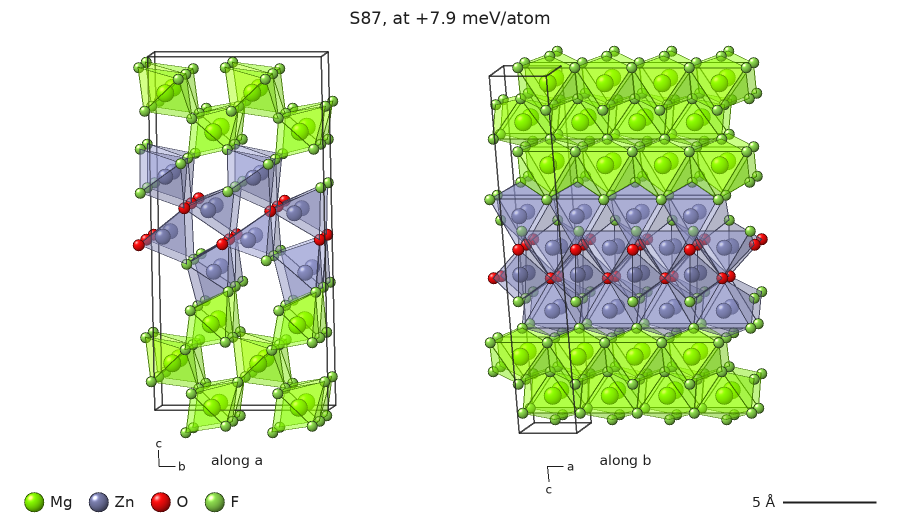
S87, at +7.9 meV/atom, seen along a (left) and along b (right), with its conventional cell outlined. Polyhedra are drawn round Mg and Zn.

S100, with 50 atoms in the cell that was calculated:
P1; a 4.636, b 6.154, c 19.537, α 94.5, β 90.1, γ 90.0
Mg 0.636 0.906 0.637
Mg 0.648 0.965 0.874
Mg 0.631 0.066 0.270
Mg 0.640 0.849 0.406
Mg 0.138 0.126 0.521
Mg 0.637 0.407 0.638
Mg 0.631 0.563 0.270
Mg 0.139 0.343 0.385
Mg 0.138 0.629 0.521
Mg 0.136 0.687 0.755
Zn 0.696 0.009 0.045
Zn 0.136 0.186 0.756
Zn 0.198 0.241 0.980
Zn 0.136 0.785 0.150
Zn 0.637 0.468 0.876
Zn 0.697 0.509 0.046
Zn 0.198 0.744 0.981
Zn 0.134 0.285 0.151
O 0.937 0.762 0.059
O 0.438 0.989 0.966
O 0.937 0.262 0.059
O 0.436 0.489 0.967
F 0.928 0.888 0.563
F 0.904 0.100 0.436
F 0.346 0.920 0.711
F 0.426 0.199 0.834
F 0.415 0.804 0.230
F 0.369 0.868 0.481
F 0.839 0.167 0.681
F 0.888 0.218 0.910
F 0.392 0.028 0.116
F 0.820 0.826 0.315
F 0.404 0.091 0.356
F 0.429 0.147 0.595
F 0.923 0.942 0.797
F 0.911 0.045 0.193
F 0.929 0.388 0.565
F 0.904 0.612 0.436
F 0.348 0.430 0.713
F 0.422 0.713 0.833
F 0.415 0.305 0.232
F 0.321 0.366 0.476
F 0.844 0.668 0.681
F 0.886 0.733 0.911
F 0.391 0.524 0.116
F 0.867 0.324 0.309
F 0.404 0.581 0.356
F 0.431 0.645 0.594
F 0.926 0.452 0.799
F 0.911 0.546 0.193
Mg has 6 O/F at 1.94–2.16 Å; Zn has 4 or 6 O/F at 1.91–2.08 Å.
Volume 11.11 Å³/atom. Energy +8.2 meV/atom.
By those neighbours, the Mg polyhedra share corners and edges with one another and form sheets; the Zn polyhedra share corners and edges with one another and form sheets. All the bonds between cations and anions together form a three-dimensional network.

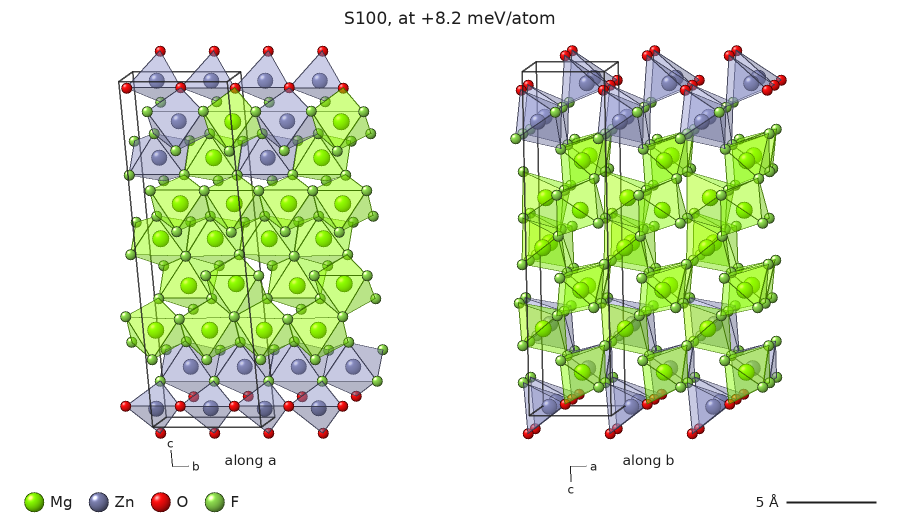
S100, at +8.2 meV/atom, seen along a (left) and along b (right), with its conventional cell outlined. Polyhedra are drawn round Mg and Zn.

S275, with 50 atoms in the cell that was calculated:
Pm; a 4.698, b 3.117, c 38.443, α 90.0, β 93.0, γ 90.0
Mg 1a 0.766 0.000 0.299
Mg 1a 0.817 0.000 0.415
Mg 1a 0.713 0.000 0.182
Mg 1b 0.242 0.500 0.240
Mg 1b 0.290 0.500 0.357
Mg 1b 0.567 0.500 0.798
Mg 1b 0.619 0.500 0.915
Mg 1b 0.516 0.500 0.682
Mg 1a 0.043 0.000 0.740
Mg 1a 0.091 0.000 0.857
Zn 1b 0.596 0.500 0.027
Zn 1b 0.697 0.500 0.112
Zn 1b 0.336 0.500 0.476
Zn 1a 0.111 0.000 0.061
Zn 1a 0.793 0.000 0.525
Zn 1a 0.998 0.000 0.621
Zn 1a 0.137 0.000 0.975
Zn 1b 0.540 0.500 0.572
O 1a 0.358 0.000 0.021
O 1b 0.877 0.500 0.067
O 1b 0.560 0.500 0.520
O 1a 0.773 0.000 0.577
F 1a 0.055 0.000 0.263
F 1b 0.930 0.500 0.204
F 1a 0.475 0.000 0.334
F 1b 0.609 0.500 0.393
F 1a 0.103 0.000 0.495
F 1a 0.430 0.000 0.096
F 1a 0.431 0.000 0.218
F 1b 0.970 0.500 0.322
F 1b 0.024 0.500 0.437
F 1a 0.539 0.000 0.452
F 1a 0.905 0.000 0.137
F 1b 0.517 0.500 0.159
F 1b 0.561 0.500 0.276
F 1a 0.105 0.000 0.380
F 1b 0.858 0.500 0.763
F 1a 0.724 0.000 0.704
F 1b 0.278 0.500 0.834
F 1a 0.408 0.000 0.893
F 1b 0.893 0.500 0.993
F 1b 0.231 0.500 0.602
F 1b 0.228 0.500 0.717
F 1a 0.772 0.000 0.821
F 1a 0.830 0.000 0.936
F 1b 0.345 0.500 0.953
F 1b 0.794 0.500 0.644
F 1a 0.309 0.000 0.659
F 1a 0.363 0.000 0.775
F 1b 0.904 0.500 0.879
Mg has 6 F at 1.96–2.02 Å; Zn has 4 or 6 O/F at 1.89–2.08 Å.
Volume 11.24 Å³/atom. Energy +11.6 meV/atom.
By those neighbours, the Mg polyhedra share corners and edges with one another and form sheets; the Zn polyhedra share corners and edges with one another and form sheets. All the bonds between cations and anions together form a three-dimensional network.

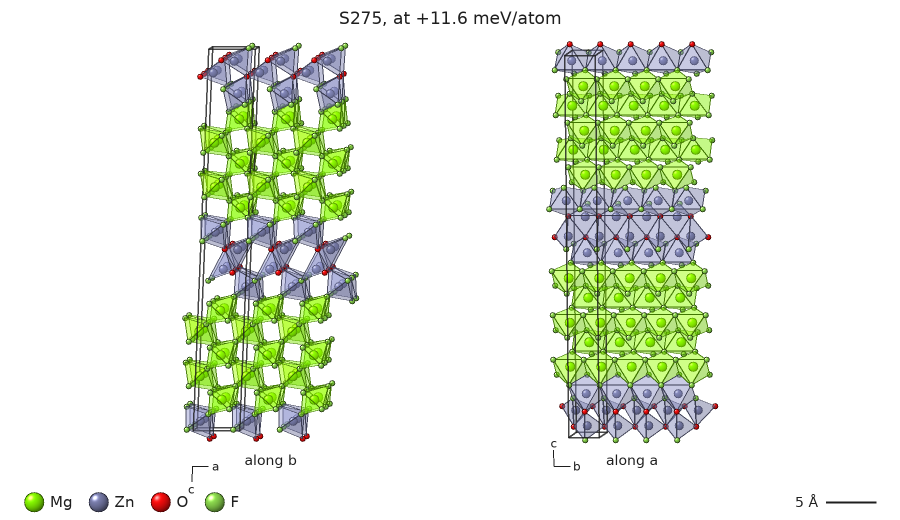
S275, at +11.6 meV/atom, seen along b (left) and along a (right), with its conventional cell outlined. Polyhedra are drawn round Mg and Zn.

The lowest state's formation energy from the elements is -3.204 eV per atom. It lies at +29.2 meV/atom against the lowest mixture of the competing phases that were tried. At 0 K in this potential, Mg5Zn4O2F14 is unstable against decomposition into MgF2, ZnF2 and ZnO. In this potential, at 100, 200, 300, 450, 600, 750 and 900 K Mg5Zn4O2F14 is unstable, and would split into MgF2, ZnF2 and ZnO.
